# Thermoelectric transport: Rb9Ca5Sn4H27, polymorph S6

The bands are VASP's, in r²SCAN, with a Hubbard U where the polymorph has one.

The nominal charges in Rb9Ca5Sn4H27 are Rb +1, Ca +2, Sn +2 and H -1.

## Thermoelectric transport in Rb9Ca5Sn4H27 (S6)

The values are those of state S6, which stands for the polymorph. The bands, and any rates of scattering, are those of the calculation of the carriers.

### From the bands alone

The Seebeck coefficient S is the mean entropy that a carrier takes with it, over its charge. It depends on how the time between collisions changes with energy, and not on its size, so with few carriers, all of one kind, the bands nearly settle it. Rigid bands are filled to each doping. Two simple models show how much it hangs on the scattering: one time for all carriers, and a rate in proportion to the density of states, as sound waves give. σ/τ is the conductivity for each second of that one time. A mean S is tr(σS)/tr σ, in which each direction counts by its conductivity, so off-diagonal terms can put it outside the three entries shown. The second model's rate can turn the sign of S, which is that model's doing and no prediction. Where heat excites about as many carriers as the doping gives, electrons and holes cancel in S, which then hangs on the gap and on the ratio of their times.

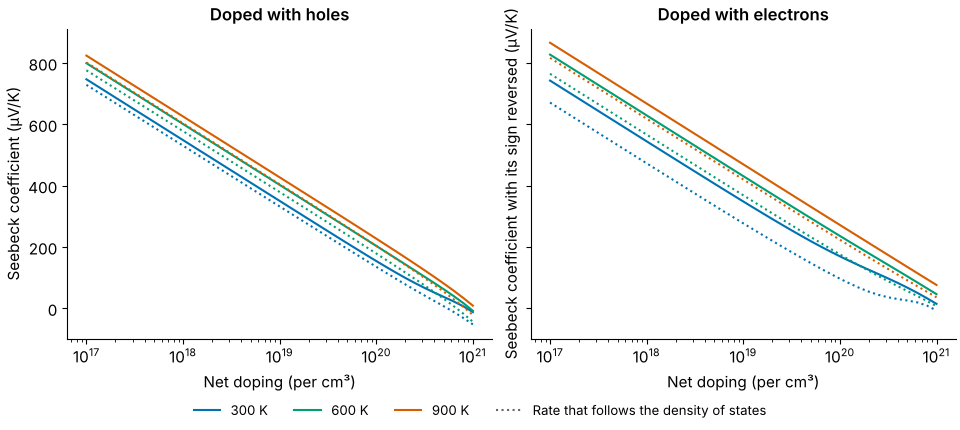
The Seebeck coefficient of Rb9Ca5Sn4H27 (S6) from its bands alone, for grains side by side. Solid lines give every carrier the same time between collisions, and dotted ones a rate of scattering in proportion to the density of states.

With holes, BoltzTraP2's sums give the following, with S in μV/K:

| T (K) | Net doping per cm³ | Fermi level into the band (eV) | S xx | S yy | S zz | Mean S | Mean S in the second model | σ/τ (S/(m s)) |
| --- | --- | --- | --- | --- | --- | --- | --- | --- |
| 300 | 10¹⁷ | −0.174 | +744 | +748 | +683 | +747 | +729 | 1.39×10¹⁵ |
| 300 | 3×10¹⁷ | −0.145 | +650 | +653 | +588 | +653 | +634 | 4.16×10¹⁵ |
| 300 | 10¹⁸ | −0.114 | +546 | +550 | +485 | +549 | +531 | 1.39×10¹⁶ |
| 300 | 3×10¹⁸ | −0.085 | +451 | +455 | +390 | +454 | +436 | 4.15×10¹⁶ |
| 300 | 10¹⁹ | −0.053 | +347 | +351 | +287 | +351 | +332 | 1.38×10¹⁷ |
| 300 | 3×10¹⁹ | −0.022 | +253 | +257 | +195 | +256 | +238 | 4.09×10¹⁷ |
| 300 | 10²⁰ | +0.020 | +151 | +155 | +103 | +154 | +136 | 1.31×10¹⁸ |
| 300 | 3×10²⁰ | +0.080 | +65 | +71 | +58 | +70 | +46 | 3.36×10¹⁸ |
| 300 | 10²¹ | +0.196 | −25 | −14 | +33 | −12 | −52 | 5.48×10¹⁸ |
| 600 | 10¹⁷ | −0.392 | +795 | +800 | +773 | +800 | +777 | 1.06×10¹⁵ |
| 600 | 3×10¹⁷ | −0.335 | +700 | +706 | +679 | +705 | +682 | 3.19×10¹⁵ |
| 600 | 10¹⁸ | −0.272 | +596 | +602 | +575 | +601 | +578 | 1.06×10¹⁶ |
| 600 | 3×10¹⁸ | −0.215 | +502 | +507 | +480 | +507 | +483 | 3.18×10¹⁶ |
| 600 | 10¹⁹ | −0.152 | +398 | +403 | +377 | +403 | +379 | 1.06×10¹⁷ |
| 600 | 3×10¹⁹ | −0.093 | +303 | +309 | +285 | +308 | +284 | 3.13×10¹⁷ |
| 600 | 10²⁰ | −0.023 | +198 | +204 | +188 | +204 | +179 | 9.92×10¹⁷ |
| 600 | 3×10²⁰ | +0.056 | +102 | +108 | +114 | +108 | +80 | 2.54×10¹⁸ |
| 600 | 10²¹ | +0.184 | −12 | −10 | +23 | −8 | −44 | 4.28×10¹⁸ |
| 900 | 10¹⁷ | −0.630 | +821 | +824 | +819 | +824 | +802 | 7.73×10¹⁴ |
| 900 | 3×10¹⁷ | −0.545 | +727 | +730 | +724 | +730 | +707 | 2.32×10¹⁵ |
| 900 | 10¹⁸ | −0.452 | +623 | +626 | +621 | +626 | +604 | 7.72×10¹⁵ |
| 900 | 3×10¹⁸ | −0.366 | +528 | +531 | +526 | +531 | +509 | 2.31×10¹⁶ |
| 900 | 10¹⁹ | −0.272 | +424 | +427 | +422 | +427 | +405 | 7.67×10¹⁶ |
| 900 | 3×10¹⁹ | −0.185 | +329 | +332 | +329 | +332 | +310 | 2.27×10¹⁷ |
| 900 | 10²⁰ | −0.086 | +224 | +227 | +227 | +227 | +204 | 7.20×10¹⁷ |
| 900 | 3×10²⁰ | +0.017 | +127 | +128 | +138 | +129 | +104 | 1.86×10¹⁸ |
| 900 | 10²¹ | +0.168 | +15 | +5 | +28 | +9 | −22 | 3.38×10¹⁸ |

With four different tenths of the k-points left out of the fit, the mean S at 300 K and 10¹⁹ holes per cm³ is +350.5, +350.6, +350.5 and +350.6.

With electrons, BoltzTraP2's sums give the following, with S in μV/K:

| T (K) | Net doping per cm³ | Fermi level into the band (eV) | S xx | S yy | S zz | Mean S | Mean S in the second model | σ/τ (S/(m s)) |
| --- | --- | --- | --- | --- | --- | --- | --- | --- |
| 300 | 10¹⁷ | −0.158 | −749 | −715 | −685 | −743 | −671 | 2.52×10¹⁵ |
| 300 | 3×10¹⁷ | −0.130 | −655 | −621 | −591 | −648 | −577 | 7.56×10¹⁵ |
| 300 | 10¹⁸ | −0.099 | −551 | −517 | −487 | −545 | −473 | 2.52×10¹⁶ |
| 300 | 3×10¹⁸ | −0.070 | −457 | −423 | −394 | −451 | −379 | 7.54×10¹⁶ |
| 300 | 10¹⁹ | −0.037 | −354 | −322 | −294 | −349 | −277 | 2.50×10¹⁷ |
| 300 | 3×10¹⁹ | −0.006 | −264 | −233 | −211 | −259 | −188 | 7.35×10¹⁷ |
| 300 | 10²⁰ | +0.036 | −172 | −152 | −146 | −170 | −97 | 2.30×10¹⁸ |
| 300 | 3×10²⁰ | +0.085 | −97 | −114 | −108 | −101 | −38 | 5.90×10¹⁸ |
| 300 | 10²¹ | +0.169 | −9 | −41 | −61 | −15 | +7 | 1.20×10¹⁹ |
| 600 | 10¹⁷ | −0.386 | −825 | −835 | −842 | −828 | −765 | 1.71×10¹⁵ |
| 600 | 3×10¹⁷ | −0.329 | −731 | −741 | −748 | −733 | −670 | 5.12×10¹⁵ |
| 600 | 10¹⁸ | −0.267 | −627 | −637 | −644 | −630 | −567 | 1.70×10¹⁶ |
| 600 | 3×10¹⁸ | −0.210 | −532 | −543 | −550 | −535 | −472 | 5.11×10¹⁶ |
| 600 | 10¹⁹ | −0.147 | −429 | −440 | −448 | −431 | −369 | 1.69×10¹⁷ |
| 600 | 3×10¹⁹ | −0.088 | −335 | −347 | −357 | −338 | −276 | 5.01×10¹⁷ |
| 600 | 10²⁰ | −0.021 | −232 | −250 | −265 | −236 | −176 | 1.59×10¹⁸ |
| 600 | 3×10²⁰ | +0.049 | −140 | −170 | −195 | −146 | −92 | 4.18×10¹⁸ |
| 600 | 10²¹ | +0.150 | −36 | −85 | −136 | −46 | −7 | 9.02×10¹⁸ |
| 900 | 10¹⁷ | −0.640 | −860 | −890 | −928 | −867 | −817 | 1.15×10¹⁵ |
| 900 | 3×10¹⁷ | −0.555 | −766 | −795 | −834 | −772 | −722 | 3.45×10¹⁵ |
| 900 | 10¹⁸ | −0.461 | −662 | −691 | −730 | −668 | −619 | 1.15×10¹⁶ |
| 900 | 3×10¹⁸ | −0.376 | −567 | −597 | −635 | −574 | −524 | 3.45×10¹⁶ |
| 900 | 10¹⁹ | −0.282 | −463 | −493 | −532 | −470 | −420 | 1.14×10¹⁷ |
| 900 | 3×10¹⁹ | −0.196 | −369 | −399 | −439 | −375 | −326 | 3.40×10¹⁷ |
| 900 | 10²⁰ | −0.099 | −265 | −298 | −340 | −272 | −224 | 1.09×10¹⁸ |
| 900 | 3×10²⁰ | −0.004 | −170 | −208 | −255 | −178 | −133 | 2.94×10¹⁸ |
| 900 | 10²¹ | +0.121 | −64 | −114 | −173 | −76 | −36 | 6.89×10¹⁸ |

With four different tenths of the k-points left out of the fit, the mean S at 300 K and 10¹⁹ electrons per cm³ is −348.5, −348.4, −348.8 and −347.7.

### Limits

The error bar on a Seebeck coefficient from the bands alone is its largest change when a tenth of the k-points is left out of the fit. That covers the sampling alone, and not the functional or the model. Along [0 1 2] the holes' mass is over 3, so their motion that way would be by hopping, and band transport's values along it aren't to be believed. Along [0 1 2] the electrons' mass is over 3, so their motion that way would be by hopping, and band transport's values along it aren't to be believed. Spin–orbit coupling is left out of S6, though heavy elements make up much of a band edge in the run that relaxed the cell, so that side's mass is uncertain. No power factor is given. It would need the static permittivity and the elastic constants of this cell from DFT. The bands are taken as rigid, and as they are at 0 K. Whether the crystal can be doped so far, or survives these temperatures, isn't decided here.
